# The orderings of YScAl16Hg2O28 on framework F2

The nominal charges in YScAl16Hg2O28 are Y +3, Sc +3, Al +3, Hg +1 and O -2. This lists ways in which its elements can be arranged on one framework, each relaxed, atoms and cell together. These energies come from a learned interatomic potential, not from DFT, and are for static structures at zero pressure.

Framework F2 was taken from state S2. In its cell of 48 atoms, Al, Sc and Y share sites, which gives 306 arrangements. With the shared sites taken as alike it has space group P1, and 1 symmetry operations map the cell on itself. Symmetry leaves 306 distinct ones, and all were relaxed. In 114 the atoms left the framework as they relaxed.

The mean cell, in Å and degrees: a 7.313, b 7.429, c 9.588, α 96.4, β 97.6, γ 97.3
Its other atoms, in fractional coordinates:
Hg 0.582 0.827 0.603
Hg 0.447 0.498 0.620
O 0.468 0.317 0.881
O 0.121 0.898 0.574
O 0.258 0.800 0.100
O 0.064 0.869 0.297
O 0.349 0.944 0.863
O 0.945 0.521 0.292
O 0.855 0.685 0.065
O 0.714 0.058 0.867
O 0.598 0.688 0.875
O 0.483 0.559 0.123
O 0.346 0.223 0.562
O 0.598 0.926 0.086
O 0.291 0.629 0.324
O 0.114 0.417 0.089
O 0.965 0.813 0.799
O 0.073 0.502 0.571
O 0.728 0.329 0.091
O 0.566 0.381 0.344
O 0.822 0.428 0.809
O 0.173 0.241 0.303
O 0.340 0.194 0.086
O 0.230 0.560 0.869
O 0.741 0.131 0.584
O 0.961 0.040 0.093
O 0.841 0.155 0.334
O 0.075 0.191 0.806
O 0.691 0.755 0.324
O 0.439 0.003 0.326
The shared sites:
1 0.150 0.976 0.750
2 0.533 0.126 0.981
3 0.075 0.648 0.163
4 0.701 0.520 0.242
5 0.399 0.753 0.952
6 0.802 0.869 0.943
7 0.341 0.400 0.232
8 0.947 0.277 0.187
9 0.112 0.178 0.478
10 0.676 0.489 0.945
11 0.014 0.576 0.748
12 0.602 0.181 0.425
13 0.216 0.027 0.190
14 0.105 0.685 0.449
15 0.828 0.195 0.763
16 0.247 0.346 0.941
17 0.821 0.923 0.230
18 0.459 0.781 0.244

Each line gives the elements on the shared sites in that order, the space group before relaxing if it isn't P1, the number of arrangements that symmetry makes the same as this one, the relaxed volume in Å³/atom, and the energy in meV per atom above the lowest state of YScAl16Hg2O28 that the search found. These are the 100 lowest of the 306, in no order.

Al Al Al Al Al Y Al Al Al Al Al Al Al Al Al Sc Al Al, ×1, 10.70, +53.7, left the framework
Al Al Al Al Al Al Al Al Al Al Al Al Sc Al Y Al Al Al, ×1, 10.53, +61.6, left the framework
Al Al Al Al Al Al Al Sc Al Al Al Al Al Al Y Al Al Al, ×1, 10.58, +53.9, left the framework
Al Al Al Al Al Al Al Al Al Sc Al Al Al Y Al Al Al Al, ×1, 10.68, +53.5
Al Al Al Al Al Al Al Al Y Al Al Al Al Al Al Al Al Sc, ×1, 10.38, +35.8
Al Al Al Al Al Sc Al Al Al Al Al Al Al Al Y Al Al Al, ×1, 10.56, +43.9, left the framework
Al Al Al Al Al Al Al Al Al Al Al Al Al Al Al Y Al Sc, ×1, 10.87, +45.1
Al Al Al Al Al Al Al Al Al Al Al Al Al Y Al Sc Al Al, ×1, 10.64, +35.8
Sc Al Al Al Al Al Al Al Al Al Al Y Al Al Al Al Al Al, ×1, 10.65, +40.6, left the framework
Al Al Al Al Al Al Al Al Sc Al Al Y Al Al Al Al Al Al, ×1, 10.43, +22.1
Al Al Al Al Al Al Al Al Al Al Y Al Al Sc Al Al Al Al, ×1, 10.56, +51.5
Sc Al Al Al Al Al Al Al Al Al Al Al Al Al Y Al Al Al, ×1, 10.69, +52.3, left the framework
Al Al Al Al Al Sc Al Al Al Al Al Y Al Al Al Al Al Al, ×1, 10.67, +46.7
Al Al Al Al Al Al Al Sc Al Al Al Y Al Al Al Al Al Al, ×1, 10.63, +59.9
Al Al Al Al Al Al Al Al Al Al Sc Y Al Al Al Al Al Al, ×1, 10.71, +62.2
Al Al Al Al Al Y Al Al Al Al Al Al Al Sc Al Al Al Al, ×1, 10.63, +52.1
Al Al Al Al Al Al Al Al Al Al Al Y Sc Al Al Al Al Al, ×1, 10.65, +56.6
Al Al Al Sc Al Al Al Al Al Al Al Y Al Al Al Al Al Al, ×1, 10.67, +55.6
Al Sc Al Al Al Al Al Al Al Al Al Al Al Al Y Al Al Al, ×1, 10.61, +52.3, left the framework
Al Al Al Al Al Al Sc Al Al Al Al Al Al Al Y Al Al Al, ×1, 10.56, +59.9, left the framework
Al Al Al Al Sc Al Al Al Al Al Al Al Al Al Y Al Al Al, ×1, 10.58, +56.5, left the framework
Al Y Al Al Al Al Al Al Sc Al Al Al Al Al Al Al Al Al, ×1, 10.69, +58.6
Al Al Al Al Al Al Al Al Y Al Al Al Al Sc Al Al Al Al, ×1, 10.40, +1.9
Al Al Sc Al Al Al Al Al Al Al Al Y Al Al Al Al Al Al, ×1, 10.67, +58.6
Y Al Al Al Al Al Al Al Al Al Al Al Al Sc Al Al Al Al, ×1, 10.80, +46.6
Al Al Al Al Al Al Al Al Al Al Al Al Al Sc Al Y Al Al, ×1, 10.90, +49.0
Al Al Al Al Al Al Al Al Y Al Al Al Al Al Al Sc Al Al, ×1, 10.42, +8.3
Al Al Al Al Sc Al Al Al Al Al Al Y Al Al Al Al Al Al, ×1, 10.72, +48.3
Al Al Al Al Al Al Al Al Al Al Al Al Al Y Al Al Al Sc, ×1, 10.74, +51.1, left the framework
Al Al Al Al Al Al Sc Al Al Al Al Y Al Al Al Al Al Al, ×1, 10.66, +53.2
Al Al Al Al Al Al Al Al Y Sc Al Al Al Al Al Al Al Al, ×1, 10.44, +26.0
Al Al Al Sc Al Al Al Al Al Al Al Al Al Al Y Al Al Al, ×1, 10.56, +59.5, left the framework
Y Al Al Al Al Al Al Al Al Sc Al Al Al Al Al Al Al Al, ×1, 10.84, +46.5
Al Sc Al Al Al Al Al Al Al Al Al Y Al Al Al Al Al Al, ×1, 10.70, +45.8
Al Al Al Al Al Al Al Al Al Sc Al Al Al Al Al Y Al Al, ×1, 10.90, +48.1
Al Al Al Al Al Al Al Al Y Al Al Al Al Al Al Al Sc Al, ×1, 10.42, +30.7
Al Al Al Al Al Al Sc Al Al Al Al Al Al Y Al Al Al Al, ×1, 10.73, +45.4
Al Al Al Al Y Al Al Al Al Al Al Al Al Al Al Sc Al Al, ×1, 10.80, +59.4
Al Al Al Al Al Al Al Al Al Al Al Y Al Al Al Al Al Sc, ×1, 10.62, +56.9
Al Sc Al Al Al Y Al Al Al Al Al Al Al Al Al Al Al Al, ×1, 10.76, +61.5, left the framework
Al Al Al Al Sc Al Al Al Al Al Al Al Al Y Al Al Al Al, ×1, 10.74, +39.4
Sc Al Al Al Al Al Al Al Y Al Al Al Al Al Al Al Al Al, ×1, 10.68, +26.3
Y Al Al Al Al Al Al Al Sc Al Al Al Al Al Al Al Al Al, ×1, 10.58, +57.6
Al Y Al Al Al Al Al Al Al Al Al Al Al Sc Al Al Al Al, ×1, 10.85, +59.8, left the framework
Sc Al Al Al Al Al Al Al Al Al Al Al Al Al Al Y Al Al, ×1, 10.77, +55.6, left the framework
Al Al Al Al Al Al Al Al Sc Al Al Al Al Al Al Y Al Al, ×1, 10.53, +21.0
Al Sc Al Al Al Al Al Al Al Al Al Al Al Y Al Al Al Al, ×1, 10.78, +36.5
Al Al Al Sc Al Al Al Al Al Al Al Al Al Y Al Al Al Al, ×1, 10.53, +48.5
Al Al Al Al Al Al Al Sc Al Al Al Al Al Al Al Y Al Al, ×1, 10.79, +57.1, left the framework
Al Al Al Al Al Al Al Al Al Al Al Al Al Y Sc Al Al Al, ×1, 10.57, +44.6, left the framework
Sc Al Al Al Al Al Al Al Al Y Al Al Al Al Al Al Al Al, ×1, 10.82, +55.9
Al Al Al Al Al Y Al Al Al Al Al Sc Al Al Al Al Al Al, ×1, 10.72, +59.4, left the framework
Al Sc Al Al Al Al Al Al Al Al Y Al Al Al Al Al Al Al, ×1, 10.69, +62.2
Al Al Al Al Al Al Al Sc Y Al Al Al Al Al Al Al Al Al, ×1, 10.67, +14.1
Al Al Al Al Al Al Al Al Al Al Al Al Sc Al Al Y Al Al, ×1, 10.78, +56.8
Al Al Al Al Al Al Al Al Y Al Sc Al Al Al Al Al Al Al, ×1, 10.37, +30.3
Al Al Al Al Al Al Al Al Y Al Al Al Sc Al Al Al Al Al, ×1, 10.42, +28.2
Al Al Al Al Al Al Al Al Al Al Sc Al Al Al Al Y Al Al, ×1, 10.51, +58.2
Y Al Al Al Al Al Al Al Al Al Al Al Sc Al Al Al Al Al, ×1, 11.00, +57.8
Al Y Al Al Al Al Al Al Al Al Al Al Al Al Al Sc Al Al, ×1, 10.84, +61.4, left the framework
Al Al Sc Al Al Al Al Al Al Al Al Al Al Y Al Al Al Al, ×1, 10.82, +49.5, left the framework
Al Al Al Al Al Sc Al Al Y Al Al Al Al Al Al Al Al Al, ×1, 10.45, +18.0
Al Al Al Al Al Y Al Al Al Al Al Al Al Al Sc Al Al Al, ×1, 10.53, +51.8, left the framework
Y Al Al Al Al Sc Al Al Al Al Al Al Al Al Al Al Al Al, ×1, 10.72, +47.4, left the framework
Al Al Al Al Al Sc Al Al Al Al Al Al Al Al Al Y Al Al, ×1, 10.88, +48.6
Al Al Al Al Al Al Al Al Al Al Al Al Al Al Y Al Al Sc, ×1, 10.57, +59.0, left the framework
Al Al Al Al Al Al Al Al Al Al Al Sc Al Y Al Al Al Al, ×1, 10.68, +43.5
Y Al Al Al Al Al Al Al Al Al Al Sc Al Al Al Al Al Al, ×1, 10.74, +43.8, left the framework
Al Al Al Al Al Al Al Al Y Al Al Sc Al Al Al Al Al Al, ×1, 10.42, +3.4
Al Al Al Al Al Sc Al Al Al Al Al Al Al Y Al Al Al Al, ×1, 10.47, +37.3
Al Al Al Al Al Al Al Al Al Al Al Sc Al Al Al Y Al Al, ×1, 10.85, +40.8
Al Al Al Al Al Al Al Al Al Al Al Al Al Al Y Sc Al Al, ×1, 10.61, +47.5, left the framework
Al Al Sc Al Al Al Al Al Y Al Al Al Al Al Al Al Al Al, ×1, 10.46, +31.4
Al Al Al Al Al Al Al Al Al Al Al Y Al Sc Al Al Al Al, ×1, 10.66, +45.3
Al Al Al Al Al Al Al Al Sc Al Y Al Al Al Al Al Al Al, ×1, 10.42, +58.9
Al Al Sc Al Al Al Al Al Al Al Al Al Al Al Al Y Al Al, ×1, 10.77, +40.8
Sc Al Al Al Al Al Al Al Al Al Y Al Al Al Al Al Al Al, ×1, 10.61, +51.7
Al Al Al Al Al Al Al Al Al Al Al Al Sc Y Al Al Al Al, ×1, 10.77, +42.1
Al Al Al Al Al Al Al Al Al Al Al Al Al Al Sc Y Al Al, ×1, 10.84, +50.9
Al Al Al Al Al Al Al Sc Al Al Al Al Al Y Al Al Al Al, ×1, 10.73, +41.3
Al Al Al Sc Al Al Al Al Y Al Al Al Al Al Al Al Al Al, ×1, 10.41, +33.6
Al Al Al Al Al Al Al Al Al Sc Al Al Al Al Y Al Al Al, ×1, 10.54, +55.7, left the framework
Y Al Al Al Al Al Al Al Al Al Al Al Al Al Sc Al Al Al, ×1, 10.80, +59.8, left the framework
Al Al Al Al Al Al Al Al Y Al Al Al Al Al Sc Al Al Al, ×1, 10.42, +36.8
Al Sc Al Al Al Al Al Al Y Al Al Al Al Al Al Al Al Al, ×1, 10.45, +20.8
Al Al Al Al Al Al Al Al Al Sc Al Y Al Al Al Al Al Al, ×1, 10.68, +51.0
Al Sc Al Al Al Al Al Al Al Al Al Al Al Al Al Y Al Al, ×1, 10.79, +51.0, left the framework
Al Al Al Al Al Y Al Al Sc Al Al Al Al Al Al Al Al Al, ×1, 10.48, +57.5
Sc Al Al Al Al Y Al Al Al Al Al Al Al Al Al Al Al Al, ×1, 10.68, +46.9
Al Al Al Al Al Al Al Al Al Al Al Al Al Sc Y Al Al Al, ×1, 10.59, +43.6, left the framework
Al Al Al Al Al Al Al Al Al Al Al Y Al Al Al Sc Al Al, ×1, 10.72, +41.8
Sc Al Al Al Al Al Al Al Al Al Al Al Al Y Al Al Al Al, ×1, 10.63, +47.6
Al Al Al Y Al Al Al Al Al Al Al Al Al Sc Al Al Al Al, ×1, 10.58, +57.7, left the framework
Al Al Al Al Al Al Al Al Sc Al Al Al Al Y Al Al Al Al, ×1, 10.44, +21.8
Al Al Al Al Sc Al Al Al Y Al Al Al Al Al Al Al Al Al, ×1, 10.45, +26.4
Y Al Al Al Sc Al Al Al Al Al Al Al Al Al Al Al Al Al, ×1, 10.89, +61.5
Al Al Al Al Al Al Sc Al Al Al Al Al Al Al Al Y Al Al, ×1, 10.85, +47.7
Al Al Al Al Al Sc Al Al Al Al Y Al Al Al Al Al Al Al, ×1, 10.61, +55.6
Al Al Al Al Al Al Sc Al Y Al Al Al Al Al Al Al Al Al, ×1, 10.39, +30.0
Al Al Al Al Sc Al Al Al Al Al Al Al Al Al Al Y Al Al, ×1, 10.82, +51.5

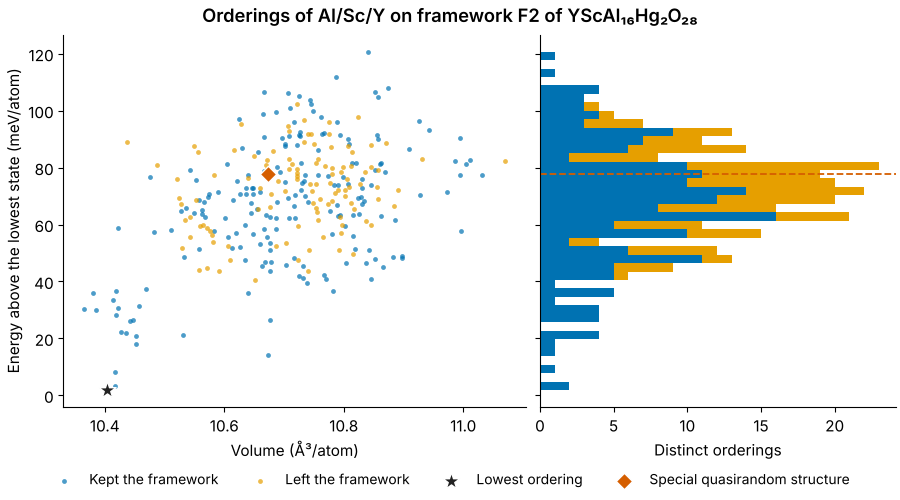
The 306 distinct orderings of Al/Sc/Y in the 48-atom cell of framework F2 lie from +1.9 to +120.7 meV/atom once relaxed. The special quasirandom structure lies at +77.6. The mean over all arrangements is +68.5. In 114 the atoms left the framework.
